# Inelastic neutron scattering: Er3Al4O4F13, polymorph S1

The nominal charges in Er3Al4O4F13 are Er +3, Al +3, O -2 and F -1.

The phonons here are calculated in the learned interatomic potential that was used for the structure search.

A neutron that creates a phonon loses that phonon's energy, so the scattering at each momentum transfer Q maps the spectrum. For one mode of angular frequency ω and eigenvector e, the strength is |Σ b·exp(−Q·U·Q/2)·(Q·e)/√m|²·(n + 1)·ħ/(2ω). Σ runs over the primitive cell's N atoms, b is the natural element's coherent scattering length in pymatgen's table, U the atom's mean square displacement, m its mass and n the mode's occupation. The dynamical matrix is taken at Q with the atoms' positions in its phases, so e already holds the phase factor through which the atoms interfere. S(Q, E) is the sum of the strengths in an energy bin, averaged over the directions of Q, and divided by N and by the bin's width. Modes under 0.1 THz are left out.

## Polymorph S1

The phonons are the learned potential's, from a supercell of 3384 atoms. In each of 40 shells of Q, 0.25 1/Å thick, 100 vectors were drawn at random. The table gives S(Q, E) in thousandths of fm² per meV and atom, averaged over ranges of Q in 1/Å. Empty rows are skipped. Below the optical modes the scattering comes from few of the vectors, and is the least sure. Warming fills the low modes, but its thermal factor also weakens every one-phonon line, so the warm spectrum can lie under the cold one at high energies.

| Energy (meV) | 20 K, Q 0 to 2 | 20 K, Q 2 to 4 | 20 K, Q 4 to 6 | 20 K, Q 6 to 8 | 20 K, Q 8 to 10 | 300 K, Q 2 to 10 |
| --- | --- | --- | --- | --- | --- | --- |
| 0.0 to 2.6 | 0.1 | 0.4 | 2.9 | 6.7 | 61.9 | 149.6 |
| 2.6 to 5.2 | 0.4 | 4.9 | 13.7 | 20.1 | 31.2 | 82.7 |
| 5.2 to 7.8 | 1.0 | 15.0 | 30.7 | 66.7 | 99.7 | 169.3 |
| 7.8 to 10.4 | 1.0 | 15.6 | 33.6 | 64.0 | 101.1 | 131.8 |
| 10.4 to 13.0 | 1.2 | 18.3 | 42.2 | 78.8 | 124.0 | 133.1 |
| 13.0 to 15.6 | 1.1 | 13.5 | 36.8 | 62.5 | 90.7 | 87.3 |
| 15.6 to 18.3 | 0.8 | 13.7 | 35.2 | 60.8 | 89.0 | 73.7 |
| 18.3 to 20.9 | 1.2 | 22.1 | 56.8 | 96.7 | 132.1 | 104.3 |
| 20.9 to 23.5 | 1.5 | 22.2 | 56.4 | 97.9 | 141.3 | 99.0 |
| 23.5 to 26.1 | 1.5 | 18.7 | 48.3 | 82.7 | 121.5 | 79.4 |
| 26.1 to 28.7 | 1.8 | 20.1 | 50.2 | 87.8 | 131.6 | 81.7 |
| 28.7 to 31.3 | 1.3 | 13.6 | 33.4 | 58.3 | 83.2 | 51.4 |
| 31.3 to 33.9 | 1.3 | 12.9 | 31.4 | 55.5 | 83.5 | 47.4 |
| 33.9 to 36.5 | 1.8 | 15.7 | 41.0 | 74.0 | 105.5 | 60.0 |
| 36.5 to 39.1 | 1.5 | 11.3 | 29.8 | 53.7 | 79.9 | 43.6 |
| 39.1 to 41.7 | 1.4 | 10.3 | 26.7 | 48.9 | 71.8 | 38.5 |
| 41.7 to 44.3 | 1.2 | 7.2 | 19.1 | 33.7 | 51.1 | 26.3 |
| 44.3 to 46.9 | 1.1 | 6.0 | 16.0 | 28.9 | 44.3 | 22.0 |
| 46.9 to 49.6 | 1.5 | 8.8 | 22.6 | 42.6 | 65.6 | 32.1 |
| 49.6 to 52.2 | 1.6 | 8.0 | 22.8 | 41.6 | 60.6 | 30.2 |
| 52.2 to 54.8 | 1.4 | 5.7 | 16.4 | 31.3 | 44.1 | 21.6 |
| 54.8 to 57.4 | 1.2 | 6.2 | 16.6 | 30.3 | 46.2 | 21.5 |
| 57.4 to 60.0 | 1.4 | 5.7 | 16.6 | 29.0 | 42.0 | 20.2 |
| 60.0 to 62.6 | 1.1 | 4.7 | 12.5 | 22.3 | 34.2 | 15.7 |
| 62.6 to 65.2 | 0.5 | 2.3 | 7.0 | 12.0 | 18.5 | 8.4 |
| 65.2 to 67.8 | 0.4 | 2.0 | 5.4 | 9.9 | 14.7 | 6.9 |
| 67.8 to 70.4 | 0.4 | 1.8 | 4.7 | 9.3 | 15.0 | 6.5 |
| 70.4 to 73.0 | 0.4 | 1.9 | 5.4 | 9.5 | 13.4 | 6.4 |
| 73.0 to 75.6 | 0.6 | 2.6 | 6.3 | 11.5 | 17.2 | 8.0 |
| 75.6 to 78.2 | 0.5 | 2.6 | 6.4 | 11.2 | 18.2 | 8.0 |
| 78.2 to 80.9 | 0.4 | 1.7 | 4.6 | 8.4 | 12.8 | 5.8 |
| 80.9 to 83.5 | 0.4 | 1.8 | 4.7 | 9.2 | 14.1 | 6.3 |
| 83.5 to 86.1 | 0.2 | 1.3 | 2.9 | 5.9 | 9.1 | 4.0 |
| 86.1 to 88.7 | 0.1 | 0.6 | 1.3 | 2.0 | 3.5 | 1.5 |
| 88.7 to 91.3 | 0.0 | 0.0 | 0.2 | 0.4 | 0.5 | 0.2 |
| 91.3 to 93.9 | 0.3 | 1.4 | 3.2 | 6.1 | 9.3 | 4.2 |
| 93.9 to 96.5 | 0.0 | 0.2 | 0.6 | 1.1 | 1.6 | 0.7 |
| 96.5 to 99.1 | 0.1 | 0.6 | 1.7 | 3.1 | 4.3 | 2.0 |
| 99.1 to 101.7 | 0.5 | 2.8 | 6.3 | 12.0 | 18.3 | 8.3 |
| 101.7 to 104.3 | 0.1 | 0.6 | 1.5 | 2.8 | 4.9 | 2.1 |
| 104.3 to 106.9 | 0.4 | 2.1 | 4.6 | 9.4 | 14.9 | 6.5 |
| 106.9 to 109.5 | 0.1 | 0.8 | 1.9 | 3.2 | 5.9 | 2.5 |
| 109.5 to 112.1 | 0.0 | 0.3 | 0.5 | 1.1 | 1.9 | 0.8 |
| 112.1 to 114.8 | 0.0 | 0.0 | 0.1 | 0.2 | 0.2 | 0.1 |

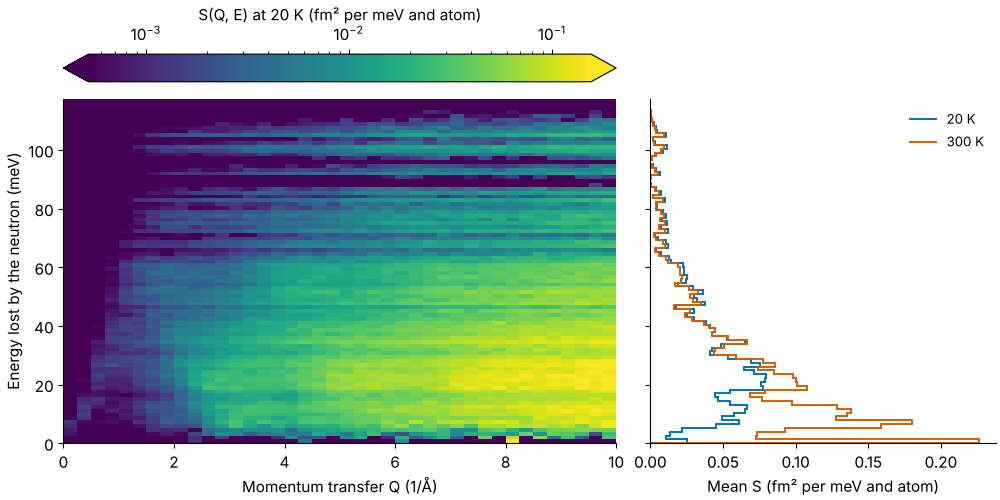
The coherent one-phonon scattering by a powder of S1 at 20 K (left, on a logarithmic scale), and its mean over Q from 2 to 10 1/Å at two temperatures (right). The speckle comes from sampling 100 vectors in each shell of Q.

These are the peaks of the mean spectrum at 20 K. A peak is a bin, 1.30 meV wide, that stands over three combined standard errors above the dip between it and any higher one. The search starts after the first bin that lies wholly above 0.1 THz, and at most the ten highest are listed.

| Energy (meV) | THz | S (fm² per meV and atom) | Standard error of S over ten batches of directions |
| --- | --- | --- | --- |
| 7.2 | 1.73 | 0.0608 | ±0.0022 |
| 12.4 | 3.00 | 0.0667 | ±0.0015 |
| 22.8 | 5.52 | 0.0798 | ±0.0014 |
| 26.7 | 6.46 | 0.0756 | ±0.0013 |
| 34.6 | 8.36 | 0.0653 | ±0.0010 |
| 45.0 | 10.88 | 0.0298 | ±0.0006 |
| 47.6 | 11.51 | 0.0376 | ±0.0007 |
| 51.5 | 12.46 | 0.0364 | ±0.0007 |
| 56.7 | 13.72 | 0.0252 | ±0.0006 |
| 72.4 | 17.50 | 0.0121 | ±0.0002 |

## Limits

The bars cover the sampling alone. Incoherent scattering, absorption, scattering by several phonons and the modes' widths are left out, as is which Q and E an instrument can reach. No separate long-range electric term is added to the phonons, so the splitting of longitudinal from transverse optical modes is missing at Γ and rough near it.
